# The electronic structure of SrSn3PbTe9, state by state (part 1 of 2)

The nominal charges in SrSn3PbTe9 are Sr +2, Sn +4, Pb +4 and Te -2. A search with a learned interatomic potential found its low states, of which a few were chosen to stand for the rest. The states were relaxed in DFT (VASP 6.6.1, r²SCAN+rVV10, PAW, a cutoff of 600 eV, no spin-orbit coupling and no U), keeping their symmetry. They were picked by the potential's energies, as the lowest states of the close polymorphs and of some unlike ones, with samples of the orderings, so some low states are left out. The relaxations used a coarser k-mesh than the final energies and bands. A structure is given by its space group, its conventional cell in Å and degrees, and one atom of each site, with its Wyckoff position and fractional coordinates. Wave vectors and meshes refer to the primitive cell that was calculated, which isn't always the one printed. An atom's neighbours are those within 1.2 times the distance of its nearest, with each distance scaled by the two atoms' covalent radii, and any within the sum of those radii.

F1-1, one ordering of polymorph F1, has 14 atoms in the cell that was calculated.
Its relaxation, from the learned potential's structure, with the volume in Å³/atom, the pressure in GPa, the largest force in eV/Å and the energy in meV/atom above the last step's:
31.568 +1.38 0.175 +6.11
32.204 +0.53 0.178 +2.38
32.530 +0.04 0.036 +1.02
32.559 +0.03 0.015 +0.90
32.559 +0.04 0.157 +1.06
31.911 +0.77 0.149 +2.89
32.678 -0.18 0.107 +0.37
32.347 +0.20 0.146 +0.38
32.482 +0.03 0.011 0.00
Relaxed:
Pm; a 4.475, b 4.475, c 22.705, α 90.0, β 90.1, γ 90.0
Sr 1b 0.692 0.500 0.214
Sn 1a 0.191 0.000 0.047
Sn 1a 0.184 0.000 0.764
Sn 1b 0.688 0.500 0.906
Te 1b 0.685 0.500 0.758
Te 1a 0.191 0.000 0.174
Te 1b 0.678 0.500 0.491
Te 1a 0.187 0.000 0.898
Te 1b 0.192 0.500 0.335
Te 1b 0.683 0.500 0.619
Te 1b 0.690 0.500 0.039
Te 1a 0.182 0.000 0.615
Te 1a 0.691 0.000 0.335
Pb 1a 0.172 0.000 0.465
Sr has 8 Te at 3.30–3.54 Å; Sn has 6 Te at 2.88–3.40 Å; Pb has 9 Te at 3.20–3.76 Å; Te–Te contacts of 2.91–3.18 Å.
By those neighbours, the Sr polyhedra share corners and faces with one another and form sheets; the Sn polyhedra share corners and edges with one another and form sheets; the Pb polyhedra share corners and faces with one another and form sheets. All the bonds between cations and anions together form isolated groups and a three-dimensional network.

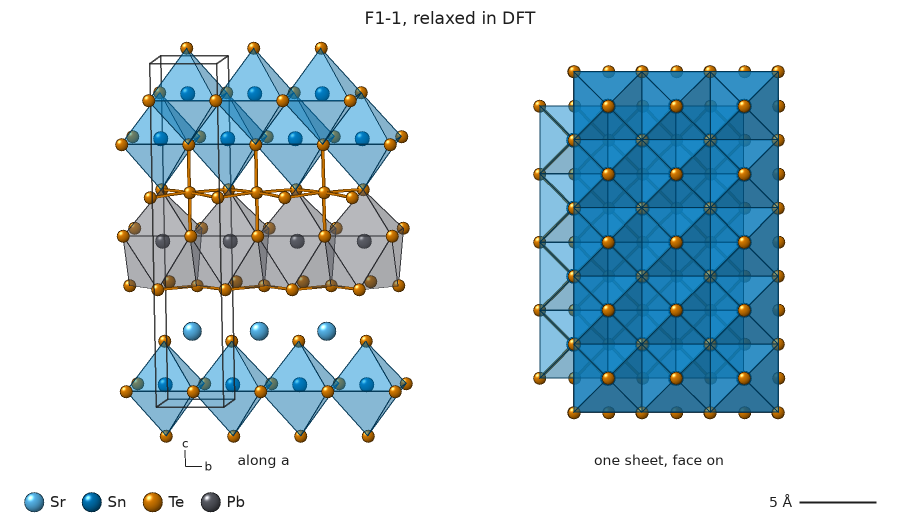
F1-1, relaxed in DFT, seen along a (left) and as one sheet, face on (right), with its conventional cell outlined. Polyhedra are drawn round Sn and Pb, and the bonds of Sr are left out.

Volume 32.48 Å³/atom. Energy +2.7 meV/atom above DFT's lowest, where the learned potential had +1.7 above its own lowest of these.
On the final k-mesh, 8×8×2, the largest force is 0.007 eV/Å.
It is a metal, with 0.288 states per eV and atom at the Fermi level, whose weight in the atoms' spheres is 68% Te p, 13% Sn s, 8% Sn p and 5% Te s.
The relaxation and the bands in r²SCAN+rVV10 took 24.86 CPU core-hours.
The bands nearest the Fermi level, in eV from it:
Γ: -0.80 -0.80 -0.69 -0.53 0.82 1.90 1.90 2.16
Z: -1.31 -1.30 -1.26 -0.90 -0.52 -0.04 -0.04 0.56
D: -1.31 -1.31 -1.08 -0.90 -0.52 -0.05 -0.01 0.63
B: -0.80 -0.80 -0.76 -0.53 1.13 1.90 1.90 2.10
A: -1.31 -1.31 -1.08 -0.90 -0.52 -0.05 -0.01 0.63
E: -1.76 -1.76 -1.10 -1.04 1.33 1.70 2.72 3.00
C_2: -1.76 -1.76 -1.08 -0.93 1.42 1.43 2.93 2.93
Y_2: -1.31 -1.31 -1.26 -0.90 -0.52 -0.04 -0.04 0.56
0.25 of the way from Γ to Z: -0.87 -0.84 -0.61 -0.47 0.85 1.32 1.40 1.57
0.5 of the way from Γ to Z: -1.03 -0.96 -0.54 -0.22 0.16 0.38 0.40 0.55
0.75 of the way from Γ to Z: -1.14 -0.88 -0.85 -0.80 -0.64 -0.36 -0.05 0.34
0.25 of the way from Z to D: -1.31 -1.30 -1.23 -0.90 -0.52 -0.04 -0.03 0.57
0.5 of the way from Z to D: -1.31 -1.30 -1.16 -0.90 -0.52 -0.04 -0.03 0.59
0.75 of the way from Z to D: -1.31 -1.30 -1.10 -0.90 -0.52 -0.05 -0.02 0.62
0.25 of the way from D to B: -1.14 -0.88 -0.86 -0.80 -0.62 -0.38 0.02 0.33
0.5 of the way from D to B: -1.03 -0.99 -0.56 -0.33 0.16 0.38 0.39 0.63
0.75 of the way from D to B: -0.87 -0.84 -0.76 -0.53 1.14 1.32 1.40 1.57
0.25 of the way from B to Γ: -0.80 -0.80 -0.75 -0.53 1.08 1.90 1.90 2.12
0.5 of the way from B to Γ: -0.80 -0.80 -0.75 -0.53 0.97 1.90 1.90 2.15
0.75 of the way from B to Γ: -0.80 -0.80 -0.72 -0.53 0.86 1.90 1.90 2.16
0.25 of the way from Γ to A: -0.87 -0.82 -0.64 -0.49 0.89 1.32 1.40 1.57
0.5 of the way from Γ to A: -1.03 -0.97 -0.56 -0.27 0.16 0.38 0.39 0.60
0.75 of the way from Γ to A: -1.13 -0.88 -0.86 -0.80 -0.62 -0.38 0.02 0.33
0.25 of the way from A to E: -1.31 -0.74 -0.64 -0.35 -0.26 -0.17 -0.03 0.05
0.5 of the way from A to E: -1.83 -1.57 -0.93 -0.68 1.22 1.41 1.46 1.54
0.75 of the way from A to E: -1.85 -1.79 -1.01 -0.94 1.34 1.71 2.66 2.78
0.25 of the way from E to Z: -1.77 -1.76 -1.02 -0.94 1.35 1.68 2.71 2.78
0.5 of the way from E to Z: -1.69 -1.49 -0.99 -0.77 1.24 1.42 1.46 1.57
0.75 of the way from E to Z: -1.34 -0.75 -0.70 -0.46 -0.25 -0.19 -0.06 0.09
0.25 of the way from Z to C_2: -1.35 -0.75 -0.72 -0.48 -0.24 -0.19 -0.06 0.09
0.5 of the way from Z to C_2: -1.58 -1.38 -1.05 -0.88 1.26 1.42 1.47 1.58
0.75 of the way from Z to C_2: -1.70 -1.58 -1.06 -0.94 1.41 1.50 2.78 2.80
0.25 of the way from C_2 to Y_2: -1.70 -1.57 -1.06 -0.94 1.41 1.50 2.78 2.80
0.5 of the way from C_2 to Y_2: -1.58 -1.38 -1.05 -0.87 1.26 1.42 1.46 1.59
0.75 of the way from C_2 to Y_2: -1.35 -0.75 -0.72 -0.48 -0.24 -0.19 -0.06 0.09
0.25 of the way from Y_2 to Γ: -1.14 -0.88 -0.85 -0.80 -0.64 -0.37 -0.05 0.34
0.5 of the way from Y_2 to Γ: -1.03 -0.96 -0.54 -0.22 0.16 0.38 0.40 0.55
0.75 of the way from Y_2 to Γ: -0.87 -0.83 -0.61 -0.47 0.85 1.32 1.40 1.57
The density of states per eV and atom, smeared by 0.1 eV, against the energy in eV from the Fermi level. An orbital's share counts only what lies in the atoms' spheres. Energies with no states are left out. Columns: total, Sn s, Sn p, Te p, Pb p.
-8.0: 0.08 0.00 0.00 0.00 0.00
-7.8: 0.13 0.03 0.00 0.01 0.00
-7.6: 0.27 0.07 0.00 0.02 0.00
-7.4: 0.38 0.11 0.00 0.03 0.00
-7.2: 0.31 0.10 0.00 0.02 0.00
-7.0: 0.36 0.11 0.00 0.03 0.00
-6.8: 0.27 0.08 0.00 0.02 0.00
-6.6: 0.13 0.04 0.00 0.01 0.00
-6.4: 0.12 0.04 0.00 0.01 0.00
-6.2: 0.15 0.04 0.00 0.01 0.00
-6.0: 0.05 0.01 0.00 0.01 0.00
-5.8: 0.10 0.00 0.00 0.03 0.00
-5.6: 0.13 0.01 0.00 0.04 0.00
-5.4: 0.21 0.01 0.00 0.07 0.00
-5.2: 0.23 0.01 0.00 0.08 0.00
-5.0: 0.33 0.00 0.01 0.12 0.00
-4.8: 0.37 0.00 0.01 0.13 0.00
-4.6: 0.38 0.00 0.01 0.14 0.00
-4.4: 0.45 0.00 0.02 0.17 0.00
-4.2: 0.45 0.00 0.02 0.15 0.01
-4.0: 0.47 0.00 0.02 0.16 0.01
-3.8: 0.67 0.00 0.04 0.21 0.01
-3.6: 0.71 0.00 0.04 0.23 0.01
-3.4: 0.69 0.00 0.04 0.23 0.01
-3.2: 0.73 0.00 0.05 0.24 0.01
-3.0: 0.59 0.00 0.04 0.19 0.01
-2.8: 0.65 0.01 0.04 0.22 0.01
-2.6: 0.89 0.01 0.05 0.31 0.01
-2.4: 0.78 0.01 0.05 0.27 0.01
-2.2: 0.93 0.01 0.05 0.33 0.01
-2.0: 0.90 0.01 0.04 0.34 0.01
-1.8: 0.84 0.01 0.03 0.32 0.01
-1.6: 0.76 0.01 0.02 0.31 0.01
-1.4: 0.89 0.01 0.02 0.37 0.01
-1.2: 0.65 0.01 0.01 0.27 0.00
-1.0: 0.69 0.02 0.02 0.28 0.00
-0.8: 0.69 0.03 0.03 0.27 0.00
-0.6: 0.52 0.03 0.02 0.20 0.00
-0.4: 0.32 0.02 0.01 0.12 0.00
-0.2: 0.33 0.03 0.02 0.12 0.00
0.0: 0.30 0.02 0.01 0.11 0.00
0.2: 0.18 0.00 0.00 0.08 0.00
0.4: 0.18 0.00 0.00 0.08 0.00
0.6: 0.15 0.00 0.00 0.07 0.00
0.8: 0.13 0.00 0.00 0.05 0.00
1.0: 0.20 0.00 0.02 0.06 0.01
1.2: 0.60 0.00 0.09 0.16 0.02
1.4: 0.69 0.00 0.12 0.17 0.02
1.6: 0.57 0.00 0.08 0.13 0.04
1.8: 0.66 0.01 0.08 0.14 0.07
2.0: 0.62 0.00 0.09 0.14 0.05
2.2: 0.50 0.00 0.09 0.12 0.03
2.4: 0.36 0.01 0.06 0.09 0.02
2.6: 0.47 0.00 0.08 0.11 0.02
2.8: 0.68 0.01 0.11 0.15 0.04
3.0: 0.67 0.00 0.09 0.13 0.05
3.2: 0.82 0.01 0.13 0.16 0.03
3.4: 0.72 0.01 0.12 0.13 0.04
3.6: 0.59 0.00 0.07 0.09 0.03
3.8: 0.53 0.00 0.06 0.08 0.03
4.0: 0.61 0.00 0.08 0.08 0.02

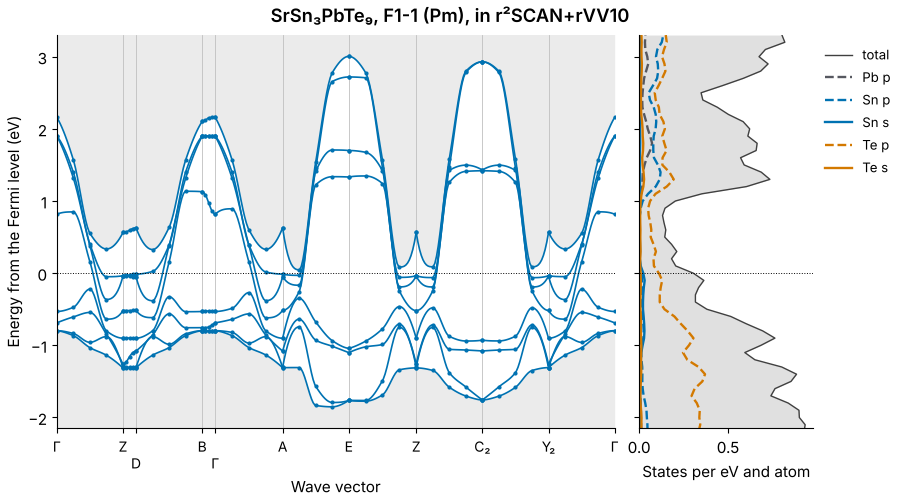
Bands and density of states of F1-1, in its cell of 14 atoms. It is a metal. Dots are calculated levels and lines join them in order of energy; only 8 bands round the Fermi level were kept, and any others lie in the grey areas.

F1-1072, an ordering of polymorph F1, has 56 atoms in the cell that was calculated.
Its relaxation, from the learned potential's structure, with the volume in Å³/atom, the pressure in GPa, the largest force in eV/Å and the energy in meV/atom above the last step's:
31.653 +1.30 0.178 +5.68
32.150 +0.88 0.543 +5.64
32.292 +0.46 0.150 +2.34
32.519 -0.01 0.160 +1.37
32.596 -0.17 0.230 +1.59
32.519 +0.10 0.153 +1.36
33.115 -0.61 0.165 +2.93
32.551 +0.02 0.242 +1.51
32.519 +0.01 0.158 +1.37
31.928 +0.72 0.153 +2.71
32.645 -0.02 0.309 +2.18
32.433 +0.14 0.381 +1.65
32.531 +0.03 0.198 +0.96
32.662 -0.17 0.273 +1.35
32.500 +0.05 0.146 +0.45
32.544 +0.08 0.319 +1.90
32.632 -0.14 0.183 +0.67
32.559 -0.01 0.183 +0.50
32.532 +0.01 0.237 +0.46
32.600 -0.06 0.201 +0.71
32.569 0.00 0.170 +0.51
32.554 -0.01 0.178 +0.30
32.589 -0.05 0.101 +0.15
32.531 +0.13 0.106 +0.19
32.576 -0.06 0.032 +0.01
32.549 -0.01 0.041 +0.01
32.576 -0.03 0.029 0.00
31.994 +0.70 0.069 +1.23
32.552 +0.01 0.121 +0.17
32.498 +0.09 0.129 +0.21
32.488 +0.05 0.054 +0.07
32.472 +0.12 0.060 +0.08
32.511 0.00 0.051 +0.03
32.487 +0.09 0.087 +0.10
32.491 +0.08 0.030 +0.01
32.524 +0.06 0.048 +0.01
32.582 +0.01 0.056 +0.04
32.576 -0.03 0.029 +0.01
31.994 +0.65 0.067 +1.24
32.579 -0.03 0.125 +0.19
32.540 +0.04 0.122 +0.19
32.529 +0.01 0.046 +0.05
32.531 +0.02 0.071 +0.05
32.535 +0.05 0.061 +0.04
32.553 +0.02 0.068 +0.06
32.555 +0.03 0.030 0.00
32.555 +0.06 0.087 -0.11
33.136 -0.54 0.101 +1.00
32.555 -0.04 0.029 0.00
31.979 +0.68 0.084 +1.32
32.550 +0.01 0.134 +0.20
32.528 +0.03 0.045 +0.01
32.532 +0.17 0.066 +0.05
32.560 0.00 0.039 0.00
Relaxed:
P1; a 8.809, b 10.105, c 22.759, α 90.2, β 90.1, γ 115.8
Sr 0.199 0.900 0.454
Sr 0.949 0.400 0.453
Sr 0.339 0.669 0.218
Sr 0.448 0.399 0.453
Sn 0.203 0.906 0.046
Sn 0.202 0.903 0.761
Sn 0.830 0.659 0.906
Sn 0.952 0.403 0.760
Sn 0.578 0.160 0.906
Sn 0.708 0.913 0.046
Sn 0.701 0.903 0.764
Sn 0.329 0.658 0.906
Sn 0.698 0.900 0.480
Sn 0.456 0.409 0.046
Sn 0.451 0.403 0.761
Sn 0.083 0.160 0.906
Te 0.826 0.651 0.759
Te 0.215 0.922 0.173
Te 0.822 0.652 0.493
Te 0.202 0.903 0.897
Te 0.945 0.901 0.335
Te 0.828 0.648 0.619
Te 0.827 0.662 0.040
Te 0.200 0.900 0.618
Te 0.076 0.652 0.336
Te 0.575 0.151 0.759
Te 0.961 0.418 0.176
Te 0.576 0.148 0.493
Te 0.952 0.404 0.896
Te 0.698 0.401 0.335
Te 0.572 0.152 0.619
Te 0.573 0.155 0.039
Te 0.951 0.404 0.617
Te 0.823 0.146 0.337
Te 0.325 0.651 0.759
Te 0.714 0.923 0.173
Te 0.328 0.652 0.493
Te 0.703 0.905 0.898
Te 0.453 0.902 0.339
Te 0.320 0.650 0.619
Te 0.337 0.662 0.040
Te 0.701 0.902 0.616
Te 0.575 0.654 0.339
Te 0.076 0.151 0.759
Te 0.463 0.416 0.174
Te 0.070 0.148 0.493
Te 0.453 0.405 0.897
Te 0.200 0.401 0.335
Te 0.082 0.155 0.619
Te 0.084 0.155 0.040
Te 0.449 0.399 0.617
Te 0.321 0.148 0.334
Pb 0.857 0.701 0.212
Pb 0.606 0.191 0.215
Pb 0.955 0.409 0.045
Pb 0.095 0.180 0.209
Sr has 8 or 9 Te at 3.29–3.74 Å; Sn has 5 or 6 Te at 2.89–3.39 Å; Pb has 6 or 7 Te at 3.00–3.72 Å; Te–Te contacts of 2.86–3.19 Å.
By those neighbours, the Sr polyhedra share corners, edges and faces with one another and form sheets; the Sn polyhedra share corners and edges with one another and form sheets; the Pb polyhedra share corners, edges and faces with one another and form sheets. All the bonds between cations and anions together form isolated groups and a three-dimensional network.

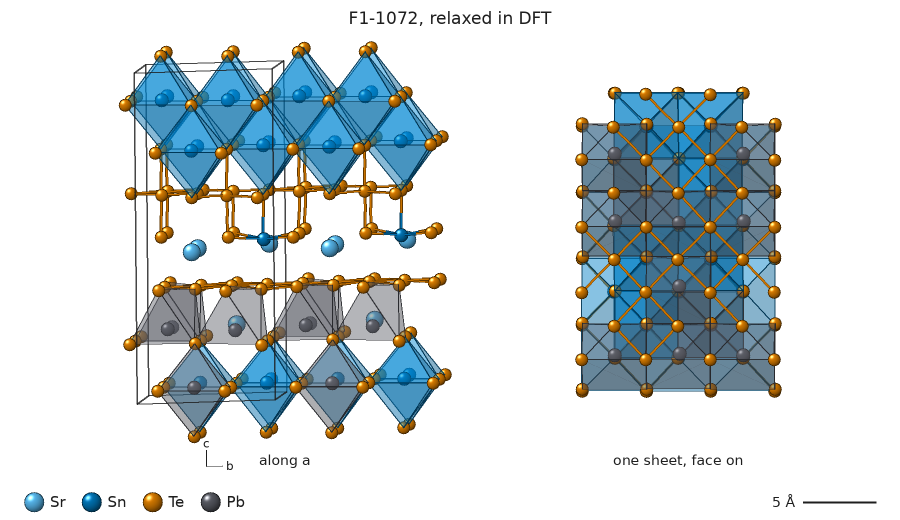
F1-1072, relaxed in DFT, seen along a (left) and as one sheet, face on (right), with its conventional cell outlined. Polyhedra are drawn round Sn and Pb where four to nine neighbours enclose it, and the bonds of Sr are left out.

Volume 32.56 Å³/atom. Energy +8.3 meV/atom above DFT's lowest, where the learned potential had +7.6 above its own lowest of these.
On the final k-mesh, 4×4×2, the largest force is 0.079 eV/Å.
It is a metal, with 0.292 states per eV and atom at the Fermi level, whose weight in the atoms' spheres is 68% Te p, 13% Sn s, 6% Sn p and 5% Te s.
The relaxation and the bands in r²SCAN+rVV10 took 18727 s on 60 CPU cores (AMD EPYC), not counting earlier runs of it.
The density of states per eV and atom, smeared by 0.1 eV, against the energy in eV from the Fermi level. An orbital's share counts only what lies in the atoms' spheres. Energies with no states are left out. Columns: total, Sn s, Sn p, Te p, Pb s.
-8.0: 0.09 0.01 0.00 0.00 0.04
-7.8: 0.18 0.03 0.00 0.01 0.05
-7.6: 0.20 0.06 0.00 0.02 0.01
-7.4: 0.29 0.09 0.00 0.02 0.00
-7.2: 0.36 0.11 0.00 0.03 0.00
-7.0: 0.34 0.11 0.00 0.03 0.00
-6.8: 0.32 0.10 0.00 0.02 0.00
-6.6: 0.20 0.06 0.00 0.01 0.00
-6.4: 0.08 0.02 0.00 0.01 0.00
-6.2: 0.12 0.03 0.00 0.01 0.00
-6.0: 0.07 0.02 0.00 0.01 0.00
-5.8: 0.07 0.01 0.00 0.02 0.00
-5.6: 0.11 0.00 0.00 0.04 0.00
-5.4: 0.18 0.01 0.00 0.05 0.00
-5.2: 0.24 0.01 0.00 0.08 0.00
-5.0: 0.24 0.00 0.01 0.09 0.00
-4.8: 0.31 0.00 0.01 0.11 0.00
-4.6: 0.42 0.00 0.02 0.15 0.00
-4.4: 0.48 0.00 0.01 0.18 0.00
-4.2: 0.50 0.00 0.03 0.17 0.00
-4.0: 0.47 0.00 0.02 0.16 0.00
-3.8: 0.59 0.00 0.03 0.19 0.00
-3.6: 0.70 0.00 0.04 0.23 0.00
-3.4: 0.67 0.00 0.04 0.22 0.00
-3.2: 0.69 0.00 0.05 0.22 0.00
-3.0: 0.71 0.00 0.05 0.24 0.00
-2.8: 0.76 0.00 0.05 0.26 0.00
-2.6: 0.73 0.01 0.05 0.25 0.00
-2.4: 0.81 0.01 0.05 0.28 0.00
-2.2: 0.78 0.01 0.04 0.28 0.00
-2.0: 0.86 0.01 0.04 0.32 0.00
-1.8: 0.87 0.01 0.03 0.34 0.00
-1.6: 0.91 0.01 0.03 0.37 0.01
-1.4: 0.84 0.01 0.02 0.35 0.01
-1.2: 0.68 0.01 0.01 0.28 0.01
-1.0: 0.66 0.02 0.01 0.27 0.01
-0.8: 0.65 0.03 0.02 0.25 0.01
-0.6: 0.57 0.03 0.02 0.22 0.01
-0.4: 0.41 0.02 0.01 0.16 0.00
-0.2: 0.45 0.03 0.02 0.17 0.00
0.0: 0.29 0.02 0.01 0.11 0.00
0.2: 0.13 0.01 0.00 0.05 0.00
0.4: 0.14 0.00 0.00 0.06 0.00
0.6: 0.16 0.00 0.00 0.07 0.00
0.8: 0.11 0.00 0.00 0.05 0.00
1.0: 0.18 0.00 0.02 0.05 0.00
1.2: 0.41 0.00 0.06 0.10 0.00
1.4: 0.66 0.00 0.11 0.17 0.00
1.6: 0.64 0.00 0.11 0.17 0.00
1.8: 0.62 0.00 0.09 0.15 0.00
2.0: 0.62 0.00 0.09 0.14 0.00
2.2: 0.54 0.00 0.08 0.11 0.00
2.4: 0.55 0.01 0.10 0.10 0.00
2.6: 0.56 0.00 0.09 0.12 0.00
2.8: 0.67 0.01 0.10 0.15 0.00
3.0: 0.67 0.01 0.10 0.14 0.00
3.2: 0.73 0.00 0.11 0.15 0.00
3.4: 0.73 0.00 0.11 0.13 0.00
3.6: 0.70 0.00 0.10 0.13 0.00
3.8: 0.59 0.00 0.08 0.09 0.00

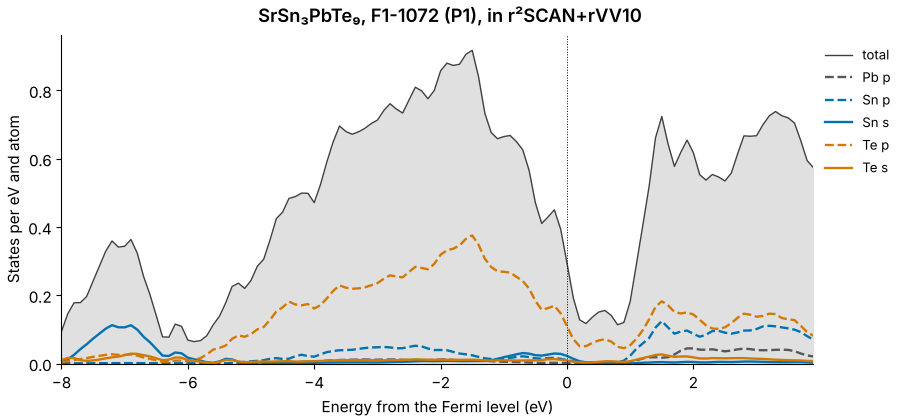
Density of states of F1-1072, smeared by 0.1 eV. It is a metal. No bands along a path were calculated for this cell of 56 atoms.

F1-1917, an ordering of polymorph F1, has 56 atoms in the cell that was calculated.
Relaxed:
P1; a 8.839, b 10.105, c 22.736, α 89.9, β 89.8, γ 64.1
Sr 0.706 0.095 0.448
Sr 0.576 0.842 0.218
Sr 0.323 0.343 0.216
Sr 0.080 0.836 0.214
Sn 0.819 0.331 0.213
Sn 0.701 0.097 0.759
Sn 0.831 0.338 0.905
Sn 0.458 0.585 0.047
Sn 0.579 0.841 0.906
Sn 0.456 0.600 0.475
Sn 0.204 0.090 0.048
Sn 0.206 0.092 0.763
Sn 0.328 0.345 0.905
Sn 0.952 0.594 0.049
Sn 0.953 0.594 0.763
Sn 0.958 0.588 0.476
Te 0.834 0.342 0.756
Te 0.704 0.097 0.176
Te 0.827 0.349 0.491
Te 0.696 0.097 0.894
Te 0.960 0.091 0.332
Te 0.830 0.341 0.617
Te 0.834 0.343 0.038
Te 0.705 0.093 0.614
Te 0.575 0.348 0.333
Te 0.580 0.850 0.757
Te 0.465 0.582 0.175
Te 0.584 0.840 0.490
Te 0.460 0.590 0.898
Te 0.703 0.595 0.338
Te 0.580 0.848 0.617
Te 0.575 0.838 0.039
Te 0.454 0.595 0.612
Te 0.330 0.839 0.338
Te 0.323 0.343 0.757
Te 0.195 0.096 0.175
Te 0.329 0.349 0.491
Te 0.207 0.096 0.896
Te 0.449 0.097 0.335
Te 0.331 0.342 0.617
Te 0.322 0.345 0.038
Te 0.204 0.096 0.613
Te 0.079 0.345 0.338
Te 0.070 0.850 0.756
Te 0.946 0.585 0.174
Te 0.082 0.840 0.490
Te 0.949 0.592 0.896
Te 0.206 0.590 0.338
Te 0.075 0.848 0.615
Te 0.088 0.837 0.043
Te 0.954 0.594 0.613
Te 0.831 0.841 0.335
Pb 0.706 0.091 0.045
Pb 0.453 0.595 0.761
Pb 0.205 0.097 0.468
Pb 0.080 0.841 0.906
Sr has 8 or 9 Te at 3.30–3.90 Å; Sn has 5 or 6 Te at 2.86–3.48 Å (uncounted ones from 3.46); Pb has 6 or 9 Te at 2.98–3.80 Å; Te–Te contacts of 2.86–3.19 Å.
By those neighbours, the Sr polyhedra share corners, edges and faces with one another and form sheets; the Sn polyhedra share corners and edges with one another and form sheets; the Pb polyhedra share edges with one another and form isolated groups. All the bonds between cations and anions together form isolated groups and a three-dimensional network.
Volume 32.61 Å³/atom. Energy +14.2 meV/atom above DFT's lowest, where the learned potential had +10.3 above its own lowest of these.
On the final k-mesh, 3×3×1, the largest force is 0.036 eV/Å.
It is a metal, with 0.284 states per eV and atom at the Fermi level, whose weight in the atoms' spheres is 70% Te p, 10% Sn s, 7% Te s and 5% Sn p.
The relaxation and the bands in r²SCAN+rVV10 took 5560 s on 60 CPU cores (Intel(R) Xeon(R) Processor), not counting earlier runs of it.

F1-39, an ordering of polymorph F1, has 56 atoms in the cell that was calculated.
Its relaxation, from the learned potential's structure, with the volume in Å³/atom, the pressure in GPa, the largest force in eV/Å and the energy in meV/atom above the last step's:
31.579 +1.38 0.197 +5.40
31.579 +1.38 0.197 +5.40
32.177 +0.53 0.180 +3.15
32.430 +0.08 0.199 +1.91
32.439 +0.05 0.250 +1.57
32.337 +0.05 0.192 +1.39
32.337 +0.06 0.189 +1.38
32.966 -0.51 0.299 +3.28
32.558 -0.14 0.170 +0.79
32.431 +0.06 0.316 +1.73
32.330 +0.20 0.106 +0.57
32.483 -0.03 0.214 +0.56
32.509 -0.04 0.382 +2.05
32.460 -0.02 0.108 +0.22
32.552 -0.07 0.362 +1.92
32.448 +0.03 0.232 +0.90
32.430 +0.05 0.103 +0.30
32.422 +0.07 0.243 +0.58
32.386 +0.17 0.352 +1.40
32.438 -0.01 0.075 +0.07
32.406 +0.15 0.038 +0.03
32.475 +0.01 0.051 +0.04
32.459 +0.10 0.033 +0.01
32.459 +0.01 0.032 +0.01
33.070 -0.64 0.053 +1.44
32.477 +0.02 0.145 +0.17
32.485 +0.01 0.153 +0.23
32.476 -0.02 0.016 0.00
Relaxed:
P1; a 8.818, b 10.121, c 22.638, α 89.6, β 90.0, γ 64.2
Sr 0.803 0.894 0.546
Sr 0.053 0.395 0.546
Sr 0.302 0.894 0.545
Sr 0.552 0.395 0.545
Sn 0.795 0.913 0.953
Sn 0.799 0.903 0.238
Sn 0.167 0.664 0.093
Sn 0.398 0.202 0.814
Sn 0.039 0.416 0.954
Sn 0.047 0.402 0.239
Sn 0.416 0.167 0.097
Sn 0.291 0.914 0.953
Sn 0.299 0.898 0.238
Sn 0.666 0.667 0.093
Sn 0.544 0.416 0.953
Sn 0.916 0.165 0.092
Te 0.169 0.651 0.238
Te 0.789 0.928 0.825
Te 0.177 0.646 0.507
Te 0.798 0.904 0.100
Te 0.052 0.894 0.664
Te 0.175 0.648 0.381
Te 0.170 0.660 0.956
Te 0.801 0.897 0.381
Te 0.930 0.642 0.664
Te 0.423 0.145 0.237
Te 0.037 0.426 0.825
Te 0.427 0.145 0.507
Te 0.047 0.403 0.100
Te 0.305 0.389 0.666
Te 0.425 0.149 0.382
Te 0.419 0.162 0.954
Te 0.050 0.398 0.381
Te 0.181 0.144 0.664
Te 0.678 0.652 0.239
Te 0.283 0.927 0.825
Te 0.677 0.646 0.507
Te 0.297 0.903 0.100
Te 0.551 0.898 0.665
Te 0.676 0.649 0.381
Te 0.668 0.663 0.957
Te 0.300 0.899 0.381
Te 0.427 0.643 0.664
Te 0.932 0.145 0.238
Te 0.535 0.426 0.824
Te 0.927 0.146 0.507
Te 0.548 0.403 0.098
Te 0.801 0.396 0.664
Te 0.927 0.147 0.381
Te 0.919 0.161 0.956
Te 0.550 0.398 0.383
Te 0.674 0.144 0.664
Pb 0.150 0.698 0.790
Pb 0.645 0.710 0.790
Pb 0.899 0.202 0.788
Pb 0.550 0.401 0.239
Sr has 9 Te at 3.28–3.73 Å; Sn has 5 or 6 Te at 2.91–3.36 Å; Pb has 6 or 7 Te at 3.09–3.67 Å; Te–Te contacts of 2.83–3.19 Å.
By those neighbours, the Sr polyhedra share corners and faces with one another and form sheets; the Sn polyhedra share corners and edges with one another and form sheets; the Pb polyhedra share corners, edges and faces with one another and form isolated groups and sheets. All the bonds between cations and anions together form isolated groups and a three-dimensional network.

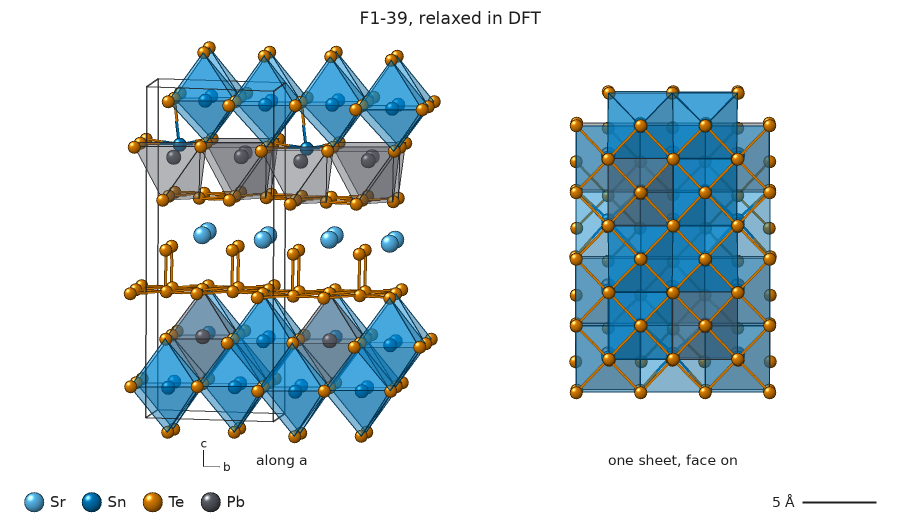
F1-39, relaxed in DFT, seen along a (left) and as one sheet, face on (right), with its conventional cell outlined. Polyhedra are drawn round Sn and Pb where four to nine neighbours enclose it, and the bonds of Sr are left out.

Volume 32.48 Å³/atom. Energy +3.9 meV/atom above DFT's lowest, where the learned potential had +3.2 above its own lowest of these.
On the final k-mesh, 4×4×2, the largest force is 0.079 eV/Å.
It is a metal, with 0.278 states per eV and atom at the Fermi level, whose weight in the atoms' spheres is 68% Te p, 14% Sn s, 6% Sn p and 5% Te s.
The relaxation and the bands in r²SCAN+rVV10 took 4297 s on 60 CPU cores (Intel(R) Xeon(R) Processor), not counting earlier runs of it.
The density of states per eV and atom, smeared by 0.1 eV, against the energy in eV from the Fermi level. An orbital's share counts only what lies in the atoms' spheres. Energies with no states are left out. Columns: total, Sn s, Sn p, Te p, Pb p.
-8.0: 0.10 0.01 0.00 0.00 0.00
-7.8: 0.05 0.01 0.00 0.00 0.00
-7.6: 0.20 0.06 0.00 0.02 0.00
-7.4: 0.31 0.10 0.00 0.02 0.00
-7.2: 0.39 0.12 0.00 0.03 0.00
-7.0: 0.29 0.09 0.00 0.02 0.00
-6.8: 0.29 0.09 0.00 0.02 0.00
-6.6: 0.20 0.06 0.00 0.01 0.00
-6.4: 0.11 0.03 0.00 0.01 0.00
-6.2: 0.08 0.02 0.00 0.01 0.00
-6.0: 0.10 0.03 0.00 0.01 0.00
-5.8: 0.06 0.01 0.00 0.01 0.00
-5.6: 0.10 0.00 0.00 0.03 0.00
-5.4: 0.18 0.01 0.00 0.06 0.00
-5.2: 0.22 0.01 0.00 0.07 0.00
-5.0: 0.25 0.00 0.01 0.09 0.00
-4.8: 0.28 0.00 0.01 0.10 0.00
-4.6: 0.42 0.00 0.02 0.15 0.00
-4.4: 0.52 0.00 0.02 0.19 0.00
-4.2: 0.53 0.00 0.03 0.18 0.01
-4.0: 0.52 0.00 0.02 0.18 0.01
-3.8: 0.57 0.00 0.03 0.19 0.01
-3.6: 0.70 0.00 0.04 0.23 0.01
-3.4: 0.67 0.00 0.04 0.22 0.01
-3.2: 0.64 0.00 0.04 0.21 0.01
-3.0: 0.62 0.00 0.04 0.21 0.01
-2.8: 0.76 0.00 0.04 0.26 0.01
-2.6: 0.78 0.01 0.05 0.27 0.01
-2.4: 0.85 0.01 0.05 0.30 0.01
-2.2: 0.82 0.01 0.05 0.29 0.01
-2.0: 0.95 0.01 0.05 0.36 0.01
-1.8: 0.83 0.01 0.03 0.32 0.01
-1.6: 0.93 0.01 0.03 0.37 0.01
-1.4: 0.85 0.01 0.02 0.36 0.01
-1.2: 0.66 0.01 0.02 0.28 0.01
-1.0: 0.58 0.01 0.01 0.24 0.01
-0.8: 0.58 0.02 0.02 0.22 0.00
-0.6: 0.57 0.03 0.02 0.22 0.00
-0.4: 0.48 0.03 0.02 0.19 0.00
-0.2: 0.47 0.03 0.02 0.17 0.00
0.0: 0.27 0.02 0.01 0.10 0.00
0.2: 0.12 0.01 0.00 0.05 0.00
0.4: 0.13 0.00 0.00 0.06 0.00
0.6: 0.18 0.00 0.00 0.08 0.00
0.8: 0.10 0.00 0.00 0.05 0.00
1.0: 0.19 0.00 0.02 0.05 0.01
1.2: 0.42 0.00 0.07 0.10 0.01
1.4: 0.67 0.00 0.12 0.15 0.02
1.6: 0.66 0.00 0.12 0.16 0.02
1.8: 0.69 0.00 0.10 0.16 0.05
2.0: 0.58 0.00 0.08 0.14 0.05
2.2: 0.53 0.00 0.08 0.13 0.04
2.4: 0.51 0.00 0.09 0.10 0.03
2.6: 0.54 0.01 0.08 0.12 0.04
2.8: 0.56 0.01 0.08 0.14 0.03
3.0: 0.59 0.01 0.09 0.14 0.04
3.2: 0.58 0.00 0.08 0.12 0.03
3.4: 0.76 0.00 0.11 0.13 0.04
3.6: 0.74 0.00 0.10 0.13 0.03
3.8: 0.68 0.00 0.10 0.10 0.03

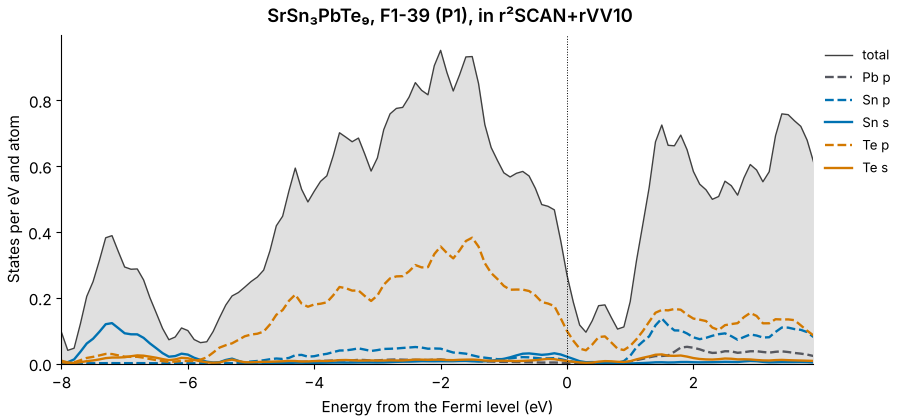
Density of states of F1-39, smeared by 0.1 eV. It is a metal. No bands along a path were calculated for this cell of 56 atoms.

F1-483, an ordering of polymorph F1, has 56 atoms in the cell that was calculated.
Its relaxation, from the learned potential's structure, with the volume in Å³/atom, the pressure in GPa, the largest force in eV/Å and the energy in meV/atom above the last step's:
31.623 +1.29 0.189 +5.23
32.213 +0.73 0.297 +3.49
32.687 -0.09 0.142 +1.23
32.574 -0.02 0.285 +1.10
32.506 +0.03 0.250 +0.53
32.506 +0.07 0.243 +0.53
31.860 +0.83 0.140 +1.95
32.639 -0.07 0.190 +0.12
32.680 -0.11 0.274 +0.49
32.492 +0.04 0.146 -0.09
32.463 +0.12 0.373 +0.66
32.492 +0.09 0.145 -0.10
33.113 -0.62 0.183 +1.21
32.572 +0.01 0.373 +0.49
32.556 +0.08 0.271 +1.06
32.590 -0.05 0.183 -0.14
32.627 -0.03 0.354 +0.42
32.552 -0.01 0.072 -0.32
32.513 +0.03 0.041 -0.40
32.519 +0.12 0.020 -0.43
32.597 -0.08 0.081 -0.35
32.555 +0.02 0.021 -0.45
32.555 +0.03 0.103 -2.25
33.173 -0.60 0.120 -1.07
32.562 +0.05 0.101 -3.27
32.570 +0.08 0.218 -2.92
32.562 +0.01 0.098 +0.56
31.947 +0.75 0.114 +1.84
32.662 -0.09 0.261 +0.82
32.526 +0.02 0.170 +0.10
32.519 +0.05 0.278 +0.52
32.574 -0.02 0.293 +0.93
32.572 0.00 0.181 +0.11
32.560 -0.01 0.145 -0.27
32.528 +0.03 0.100 -0.22
32.549 +0.01 0.084 -0.32
32.548 +0.04 0.057 -0.41
32.567 -0.02 0.033 -0.45
32.567 +0.02 0.088 -2.23
33.180 -0.60 0.104 -1.06
32.570 +0.04 0.095 -3.23
32.580 +0.06 0.227 -2.94
32.603 -0.02 0.105 -3.31
32.613 -0.02 0.107 -3.32
32.596 +0.01 0.047 -3.53
32.591 +0.02 0.056 -3.58
32.593 +0.04 0.184 -3.22
32.633 -0.02 0.054 -3.67
32.633 -0.07 0.120 +1.27
32.035 +0.60 0.134 +2.28
32.573 -0.06 0.187 +0.39
32.476 +0.07 0.227 +1.09
32.439 +0.13 0.131 +0.09
32.547 -0.03 0.150 +0.13
32.601 -0.06 0.127 0.00
The relaxation didn't finish. Its last structure:
P1; a 8.846, b 10.133, c 22.637, α 89.3, β 90.0, γ 64.1
Sr 0.695 0.109 0.454
Sr 0.443 0.609 0.454
Sr 0.195 0.108 0.454
Sr 0.947 0.609 0.453
Sn 0.863 0.274 0.200
Sn 0.696 0.101 0.761
Sn 0.615 0.774 0.211
Sn 0.461 0.582 0.048
Sn 0.581 0.832 0.909
Sn 0.209 0.088 0.048
Sn 0.204 0.096 0.762
Sn 0.329 0.338 0.908
Sn 0.103 0.797 0.188
Sn 0.954 0.589 0.047
Sn 0.950 0.597 0.762
Sn 0.080 0.839 0.904
Te 0.831 0.345 0.760
Te 0.714 0.069 0.179
Te 0.821 0.358 0.491
Te 0.697 0.090 0.899
Te 0.943 0.113 0.332
Te 0.825 0.349 0.617
Te 0.836 0.338 0.049
Te 0.701 0.103 0.618
Te 0.568 0.362 0.336
Te 0.578 0.852 0.761
Te 0.464 0.572 0.177
Te 0.572 0.857 0.493
Te 0.446 0.595 0.903
Te 0.693 0.611 0.334
Te 0.575 0.850 0.619
Te 0.578 0.833 0.044
Te 0.446 0.604 0.617
Te 0.318 0.859 0.335
Te 0.321 0.347 0.761
Te 0.220 0.070 0.177
Te 0.320 0.357 0.493
Te 0.209 0.089 0.901
Te 0.449 0.104 0.338
Te 0.319 0.358 0.619
Te 0.324 0.342 0.044
Te 0.197 0.103 0.619
Te 0.071 0.360 0.336
Te 0.068 0.853 0.763
Te 0.965 0.574 0.176
Te 0.070 0.858 0.493
Te 0.954 0.596 0.901
Te 0.196 0.612 0.334
Te 0.072 0.857 0.618
Te 0.088 0.834 0.047
Te 0.947 0.603 0.619
Te 0.820 0.864 0.336
Pb 0.705 0.086 0.047
Pb 0.831 0.335 0.907
Pb 0.451 0.598 0.761
Pb 0.355 0.295 0.215
Sr has 9 Te at 3.29–3.75 Å; Sn has 4 to 6 Te at 2.91–3.55 Å (uncounted ones from 3.54); Pb has 6 or 7 Te at 3.01–3.57 Å; Te–Te contacts of 2.84–3.19 Å.
By those neighbours, the Sr polyhedra share corners and faces with one another and form sheets; the Sn polyhedra share corners and edges with one another and form sheets; the Pb polyhedra share corners and edges with one another and form isolated groups. All the bonds between cations and anions together form isolated groups and a three-dimensional network.

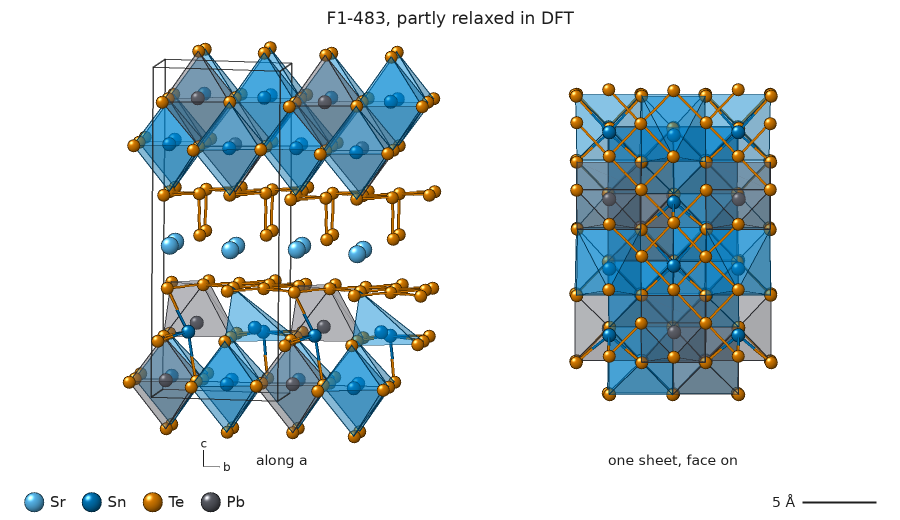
F1-483, partly relaxed in DFT, seen along a (left) and as one sheet, face on (right), with its conventional cell outlined. Polyhedra are drawn round Sn and Pb where four to nine neighbours enclose it, and the bonds of Sr are left out.

Volume 32.60 Å³/atom. Energy +10.9 meV/atom above DFT's lowest, where the learned potential had +5.8 above its own lowest of these.
On the final k-mesh, 3×3×1, the largest force is 0.126 eV/Å.
It is a metal, with 0.320 states per eV and atom at the Fermi level, whose weight in the atoms' spheres is 71% Te p, 10% Sn s, 7% Te s and 4% Sn p.
The relaxation and the bands in r²SCAN+rVV10 took 2464 s on 60 CPU cores (Intel(R) Xeon(R) Processor), not counting earlier runs of it.
The density of states per eV and atom, smeared by 0.1 eV, against the energy in eV from the Fermi level. An orbital's share counts only what lies in the atoms' spheres. Energies with no states are left out. Columns: total, Sr d, Sn s, Sn p, Te p, Te d.
-8.0: 0.10 0.00 0.00 0.00 0.00 0.00
-7.8: 0.02 0.00 0.00 0.00 0.00 0.00
-7.6: 0.15 0.00 0.04 0.00 0.01 0.00
-7.4: 0.32 0.00 0.10 0.00 0.02 0.00
-7.2: 0.41 0.00 0.13 0.00 0.03 0.00
-7.0: 0.34 0.00 0.11 0.00 0.02 0.00
-6.8: 0.26 0.00 0.08 0.00 0.02 0.00
-6.6: 0.25 0.00 0.07 0.00 0.02 0.00
-6.4: 0.06 0.00 0.02 0.00 0.00 0.00
-6.2: 0.15 0.00 0.04 0.00 0.01 0.00
-6.0: 0.04 0.00 0.01 0.00 0.00 0.00
-5.8: 0.04 0.00 0.01 0.00 0.00 0.00
-5.6: 0.17 0.00 0.03 0.00 0.03 0.00
-5.4: 0.15 0.00 0.00 0.00 0.06 0.00
-5.2: 0.18 0.00 0.00 0.00 0.07 0.00
-5.0: 0.18 0.00 0.00 0.00 0.06 0.00
-4.8: 0.23 0.00 0.00 0.01 0.08 0.00
-4.6: 0.50 0.00 0.00 0.01 0.18 0.00
-4.4: 0.55 0.00 0.00 0.02 0.19 0.00
-4.2: 0.64 0.00 0.00 0.02 0.22 0.00
-4.0: 0.53 0.00 0.00 0.02 0.19 0.00
-3.8: 0.49 0.00 0.00 0.03 0.16 0.00
-3.6: 0.39 0.00 0.00 0.03 0.12 0.00
-3.4: 0.67 0.00 0.00 0.05 0.21 0.00
-3.2: 0.77 0.00 0.00 0.04 0.26 0.00
-3.0: 0.77 0.00 0.01 0.04 0.26 0.00
-2.8: 0.90 0.00 0.01 0.05 0.31 0.01
-2.6: 0.80 0.00 0.01 0.04 0.27 0.00
-2.4: 0.74 0.00 0.01 0.04 0.26 0.00
-2.2: 0.79 0.01 0.01 0.04 0.28 0.00
-2.0: 0.83 0.01 0.01 0.04 0.30 0.00
-1.8: 0.80 0.01 0.01 0.03 0.31 0.00
-1.6: 0.90 0.01 0.01 0.03 0.36 0.01
-1.4: 0.97 0.01 0.01 0.03 0.40 0.01
-1.2: 0.68 0.01 0.01 0.02 0.28 0.00
-1.0: 0.61 0.01 0.02 0.02 0.25 0.00
-0.8: 0.57 0.00 0.02 0.02 0.23 0.00
-0.6: 0.57 0.00 0.03 0.02 0.22 0.01
-0.4: 0.55 0.00 0.03 0.02 0.21 0.01
-0.2: 0.41 0.00 0.03 0.01 0.15 0.01
0.0: 0.35 0.00 0.02 0.01 0.14 0.00
0.2: 0.15 0.00 0.01 0.00 0.06 0.00
0.4: 0.14 0.00 0.00 0.00 0.06 0.00
0.6: 0.03 0.00 0.00 0.00 0.01 0.00
1.0: 0.14 0.00 0.00 0.01 0.05 0.00
1.2: 0.58 0.01 0.00 0.07 0.16 0.01
1.4: 0.78 0.01 0.00 0.11 0.21 0.02
1.6: 0.64 0.00 0.00 0.11 0.15 0.02
1.8: 0.67 0.01 0.00 0.13 0.13 0.02
2.0: 0.57 0.01 0.00 0.10 0.13 0.01
2.2: 0.50 0.00 0.00 0.08 0.13 0.01
2.4: 0.57 0.01 0.01 0.09 0.13 0.01
2.6: 0.50 0.01 0.00 0.09 0.12 0.01
2.8: 0.46 0.01 0.00 0.08 0.10 0.01
3.0: 0.56 0.02 0.00 0.09 0.10 0.02
3.2: 0.66 0.01 0.00 0.09 0.16 0.02
3.4: 0.82 0.02 0.01 0.12 0.19 0.03
3.6: 0.68 0.03 0.00 0.10 0.11 0.03
3.8: 0.67 0.04 0.00 0.09 0.09 0.03
4.0: 0.65 0.05 0.00 0.08 0.08 0.04
4.2: 0.90 0.10 0.00 0.08 0.10 0.06

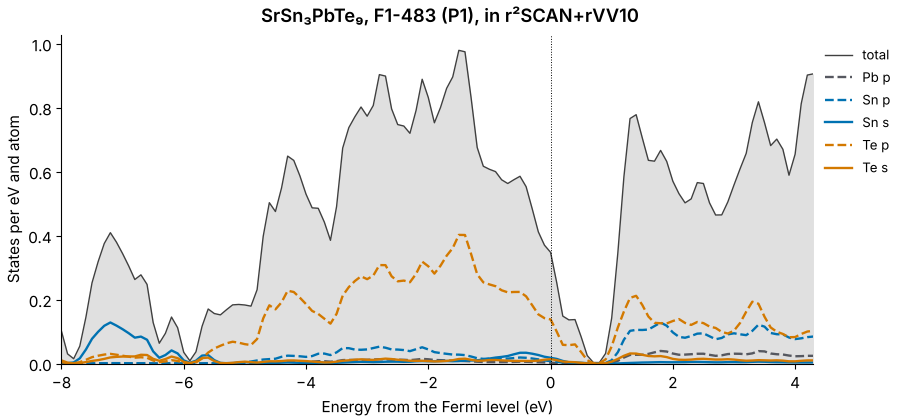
Density of states of F1-483, smeared by 0.1 eV. It is a metal. No bands along a path were calculated for this cell of 56 atoms.

F1-SQS, a special quasirandom structure of polymorph F1, has 56 atoms in the cell that was calculated.
The relaxation didn't finish. Its last structure:
P1; a 8.864, b 10.187, c 22.815, α 87.4, β 89.9, γ 64.3
Sr 0.701 0.096 0.759
Sr 0.682 0.135 0.455
Sr 0.222 0.056 0.044
Sr 0.201 0.096 0.760
Sn 0.882 0.242 0.193
Sn 0.730 0.043 0.048
Sn 0.840 0.310 0.906
Sn 0.628 0.745 0.192
Sn 0.473 0.556 0.048
Sn 0.451 0.598 0.762
Sn 0.595 0.815 0.906
Sn 0.377 0.243 0.192
Sn 0.129 0.743 0.191
Sn 0.950 0.598 0.761
Sn 0.092 0.809 0.905
Sn 0.950 0.600 0.471
Te 0.822 0.354 0.763
Te 0.739 0.024 0.178
Te 0.818 0.375 0.494
Te 0.718 0.072 0.902
Te 0.904 0.195 0.331
Te 0.815 0.366 0.621
Te 0.835 0.303 0.042
Te 0.691 0.117 0.613
Te 0.528 0.441 0.344
Te 0.580 0.838 0.761
Te 0.488 0.527 0.180
Te 0.570 0.869 0.491
Te 0.462 0.582 0.901
Te 0.647 0.705 0.329
Te 0.567 0.866 0.617
Te 0.605 0.799 0.041
Te 0.441 0.616 0.617
Te 0.276 0.950 0.344
Te 0.322 0.355 0.761
Te 0.238 0.025 0.185
Te 0.307 0.376 0.494
Te 0.206 0.074 0.902
Te 0.402 0.196 0.331
Te 0.317 0.366 0.619
Te 0.364 0.302 0.046
Te 0.193 0.113 0.615
Te 0.023 0.460 0.347
Te 0.081 0.837 0.760
Te 0.989 0.522 0.184
Te 0.060 0.870 0.490
Te 0.956 0.578 0.899
Te 0.152 0.695 0.329
Te 0.066 0.865 0.616
Te 0.098 0.798 0.041
Te 0.941 0.616 0.617
Te 0.781 0.936 0.337
Pb 0.444 0.614 0.469
Pb 0.346 0.314 0.906
Pb 0.202 0.096 0.468
Pb 0.980 0.542 0.047
Sr has 6 or 9 Te at 3.23–3.69 Å; Sn has 6 Te at 2.96–3.46 Å; Pb has 6 Te at 3.09–3.44 Å; Te–Te contacts of 2.87–3.19 Å.
By those neighbours, the Sr polyhedra share corners and edges with one another and form chains; the Sn polyhedra share corners and edges with one another and form sheets; the Pb polyhedra share corners and edges with one another and form isolated groups and sheets. All the bonds between cations and anions together form isolated groups and a three-dimensional network.
Volume 33.10 Å³/atom. Energy +36.3 meV/atom above DFT's lowest, where the learned potential had +39.1 above its own lowest of these.
On the final k-mesh, 3×3×1, the largest force is 0.045 eV/Å.
It is a metal, with 0.265 states per eV and atom at the Fermi level, whose weight in the atoms' spheres is 73% Te p, 10% Sn s, 6% Te s and 3% Sn p.
The relaxation and the bands in r²SCAN+rVV10 took 1936 s on 60 CPU cores (Intel(R) Xeon(R) Processor), not counting earlier runs of it.

F2-1, one ordering of polymorph F1, has 56 atoms in the cell that was calculated.
Its relaxation, from the learned potential's structure, with the volume in Å³/atom, the pressure in GPa, the largest force in eV/Å and the energy in meV/atom above the last step's:
31.567 +1.30 0.160 +5.47
32.165 +0.51 0.164 +2.59
32.165 +0.48 0.162 +2.58
32.672 -0.01 0.161 +2.75
32.386 +0.13 0.122 +0.97
32.486 -0.08 0.155 +0.48
32.437 +0.02 0.105 +0.31
32.458 0.00 0.121 +0.22
32.468 -0.05 0.148 +0.69
32.424 +0.03 0.052 0.00
32.451 0.00 0.195 +0.40
32.472 -0.02 0.021 -0.01
32.472 +0.06 0.097 +0.71
31.974 +0.60 0.151 +1.82
32.586 -0.16 0.072 -0.07
32.432 +0.04 0.259 +0.45
32.586 -0.23 0.088 +1.13
32.049 +0.40 0.184 +2.76
32.363 +0.12 0.186 +0.60
32.242 +0.33 0.168 +0.85
32.363 +0.14 0.185 +0.60
31.851 +0.72 0.138 +2.28
32.422 +0.07 0.160 +0.42
32.537 -0.18 0.061 +0.16
32.342 +0.11 0.166 +0.30
32.300 +0.19 0.169 +0.32
32.334 +0.13 0.111 +0.18
32.398 +0.23 0.089 +0.05
32.574 -0.06 0.157 +0.36
32.545 -0.12 0.061 +0.10
32.347 +0.14 0.205 +0.70
32.402 +0.08 0.069 +0.07
32.398 +0.05 0.083 +0.10
32.918 -0.43 0.128 +1.26
32.408 +0.11 0.309 +1.16
32.399 +0.05 0.084 +0.10
32.917 -0.43 0.124 +1.26
32.403 +0.10 0.283 +0.97
32.454 -0.03 0.026 0.00
32.435 +0.04 0.127 +0.21
32.410 +0.05 0.031 0.00
The relaxation didn't finish. Its last structure:
P1; a 8.813, b 10.096, c 22.670, α 90.1, β 90.0, γ 115.9
Sr 0.538 0.001 0.786
Sr 0.788 0.501 0.786
Sr 0.038 0.001 0.786
Sr 0.288 0.501 0.786
Sn 0.414 0.252 0.955
Sn 0.413 0.250 0.240
Sn 0.039 0.002 0.096
Sn 0.664 0.752 0.955
Sn 0.663 0.750 0.240
Sn 0.289 0.502 0.096
Sn 0.914 0.252 0.955
Sn 0.912 0.249 0.240
Sn 0.539 0.002 0.096
Sn 0.164 0.752 0.955
Sn 0.163 0.750 0.240
Sn 0.789 0.502 0.096
Te 0.036 0.997 0.244
Te 0.413 0.251 0.828
Te 0.038 0.001 0.510
Te 0.412 0.249 0.105
Te 0.163 0.250 0.666
Te 0.413 0.251 0.387
Te 0.538 0.001 0.963
Te 0.038 0.000 0.383
Te 0.288 0.000 0.665
Te 0.286 0.497 0.244
Te 0.663 0.751 0.828
Te 0.289 0.501 0.510
Te 0.662 0.749 0.105
Te 0.413 0.750 0.666
Te 0.663 0.750 0.387
Te 0.788 0.501 0.963
Te 0.287 0.499 0.383
Te 0.538 0.501 0.665
Te 0.536 0.997 0.244
Te 0.913 0.251 0.828
Te 0.539 0.001 0.510
Te 0.912 0.249 0.105
Te 0.663 0.250 0.666
Te 0.912 0.249 0.387
Te 0.038 0.001 0.963
Te 0.539 0.000 0.383
Te 0.788 0.000 0.665
Te 0.786 0.497 0.244
Te 0.163 0.751 0.828
Te 0.789 0.501 0.510
Te 0.162 0.749 0.105
Te 0.913 0.750 0.666
Te 0.164 0.750 0.387
Te 0.288 0.501 0.963
Te 0.787 0.500 0.383
Te 0.038 0.500 0.665
Pb 0.414 0.251 0.536
Pb 0.664 0.751 0.536
Pb 0.915 0.253 0.537
Pb 0.165 0.753 0.534
Sr has 8 Te at 3.30–3.55 Å; Sn has 6 Te at 2.87–3.42 Å; Pb has 9 Te at 3.20–3.76 Å; Te–Te contacts of 2.87–3.18 Å.
By those neighbours, the Sr polyhedra share corners and faces with one another and form sheets; the Sn polyhedra share corners and edges with one another and form sheets; the Pb polyhedra share corners and faces with one another and form sheets. All the bonds between cations and anions together form isolated groups and a three-dimensional network.

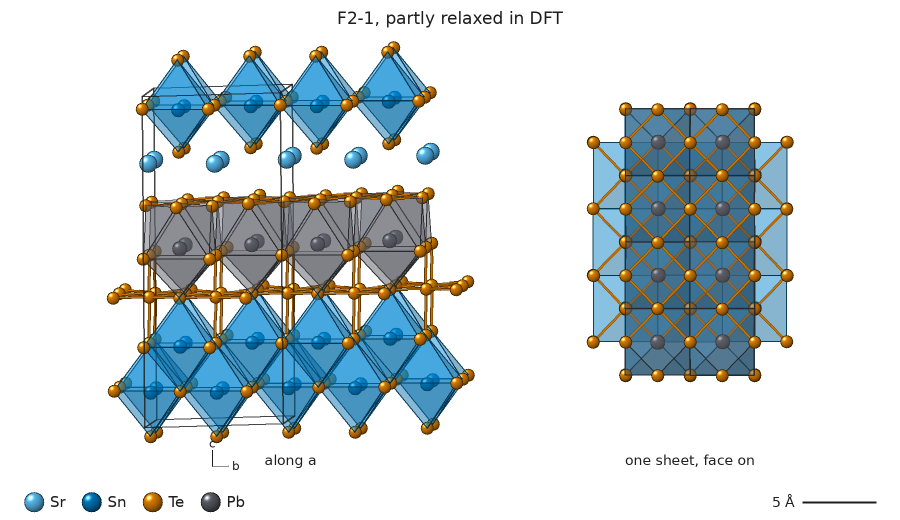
F2-1, partly relaxed in DFT, seen along a (left) and as one sheet, face on (right), with its conventional cell outlined. Polyhedra are drawn round Sn and Pb, and the bonds of Sr are left out.

Volume 32.41 Å³/atom. Energy +4.8 meV/atom above DFT's lowest, where the learned potential had +1.7 above its own lowest of these.
On the final k-mesh, 4×4×2, the largest force is 0.110 eV/Å.
It is a metal, with 0.293 states per eV and atom at the Fermi level, whose weight in the atoms' spheres is 68% Te p, 13% Sn s, 7% Sn p and 5% Te s.
The relaxation and the bands in r²SCAN+rVV10 took 25537 s on 60 CPU cores (Intel(R) Xeon(R) Processor), not counting earlier runs of it.
The density of states per eV and atom, smeared by 0.1 eV, against the energy in eV from the Fermi level. An orbital's share counts only what lies in the atoms' spheres. Energies with no states are left out. Columns: total, Sn s, Sn p, Te p, Pb p.
-8.0: 0.09 0.00 0.00 0.00 0.00
-7.8: 0.15 0.03 0.00 0.01 0.00
-7.6: 0.24 0.07 0.00 0.02 0.00
-7.4: 0.37 0.10 0.00 0.03 0.00
-7.2: 0.37 0.11 0.00 0.03 0.00
-7.0: 0.32 0.10 0.00 0.02 0.00
-6.8: 0.26 0.08 0.00 0.02 0.00
-6.6: 0.19 0.06 0.00 0.01 0.00
-6.4: 0.08 0.02 0.00 0.01 0.00
-6.2: 0.13 0.04 0.00 0.01 0.00
-6.0: 0.07 0.01 0.00 0.01 0.00
-5.8: 0.09 0.01 0.00 0.03 0.00
-5.6: 0.10 0.00 0.00 0.03 0.00
-5.4: 0.18 0.02 0.00 0.05 0.00
-5.2: 0.26 0.00 0.00 0.09 0.00
-5.0: 0.28 0.00 0.01 0.10 0.00
-4.8: 0.37 0.00 0.01 0.13 0.00
-4.6: 0.43 0.00 0.01 0.16 0.00
-4.4: 0.40 0.00 0.01 0.15 0.00
-4.2: 0.44 0.00 0.02 0.15 0.01
-4.0: 0.44 0.00 0.02 0.15 0.01
-3.8: 0.62 0.00 0.04 0.20 0.01
-3.6: 0.67 0.00 0.04 0.22 0.01
-3.4: 0.81 0.00 0.05 0.26 0.01
-3.2: 0.69 0.00 0.04 0.23 0.01
-3.0: 0.66 0.00 0.04 0.22 0.01
-2.8: 0.63 0.00 0.04 0.21 0.01
-2.6: 0.79 0.01 0.05 0.27 0.01
-2.4: 0.84 0.01 0.05 0.29 0.01
-2.2: 0.85 0.01 0.05 0.30 0.01
-2.0: 0.85 0.01 0.04 0.31 0.01
-1.8: 0.91 0.01 0.03 0.35 0.01
-1.6: 0.86 0.01 0.02 0.35 0.01
-1.4: 0.82 0.01 0.02 0.34 0.00
-1.2: 0.67 0.01 0.01 0.28 0.00
-1.0: 0.63 0.02 0.01 0.26 0.00
-0.8: 0.62 0.03 0.02 0.24 0.00
-0.6: 0.57 0.03 0.02 0.22 0.00
-0.4: 0.43 0.02 0.02 0.17 0.00
-0.2: 0.45 0.03 0.02 0.17 0.00
0.0: 0.29 0.02 0.01 0.11 0.00
0.2: 0.14 0.01 0.00 0.06 0.00
0.4: 0.15 0.00 0.00 0.07 0.00
0.6: 0.11 0.00 0.00 0.05 0.00
0.8: 0.17 0.00 0.01 0.07 0.00
1.0: 0.18 0.00 0.03 0.05 0.01
1.2: 0.38 0.00 0.06 0.09 0.01
1.4: 0.83 0.01 0.13 0.21 0.03
1.6: 0.65 0.00 0.10 0.15 0.04
1.8: 0.62 0.01 0.09 0.14 0.06
2.0: 0.60 0.01 0.09 0.14 0.04
2.2: 0.51 0.00 0.08 0.11 0.04
2.4: 0.42 0.00 0.06 0.11 0.03
2.6: 0.43 0.00 0.07 0.10 0.02
2.8: 0.62 0.01 0.10 0.14 0.03
3.0: 0.77 0.01 0.11 0.15 0.04
3.2: 0.75 0.01 0.11 0.15 0.03
3.4: 0.72 0.00 0.11 0.13 0.04
3.6: 0.58 0.00 0.08 0.10 0.03
3.8: 0.58 0.00 0.06 0.09 0.03
4.0: 0.55 0.00 0.07 0.08 0.02

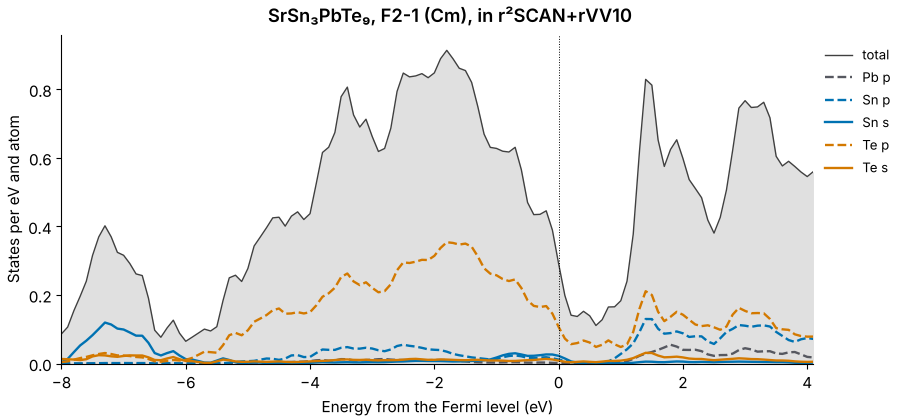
Density of states of F2-1, smeared by 0.1 eV. It is a metal. No bands along a path were calculated for this cell of 56 atoms.

F2-327, an ordering of polymorph F1, has 56 atoms in the cell that was calculated.
Its relaxation, from the learned potential's structure, with the volume in Å³/atom, the pressure in GPa, the largest force in eV/Å and the energy in meV/atom above the last step's:
31.607 +1.33 0.178 +5.34
32.178 +0.69 0.207 +3.30
32.552 +0.10 0.224 +2.24
32.569 -0.12 0.314 +1.54
32.527 -0.14 0.138 +0.88
32.527 -0.13 0.139 +0.86
31.934 +0.58 0.097 +2.14
32.604 -0.16 0.258 +0.96
32.359 +0.25 0.232 +1.15
32.493 +0.09 0.249 +1.02
32.527 -0.14 0.139 +0.87
31.933 +0.59 0.098 +2.14
32.611 -0.16 0.258 +0.96
32.359 +0.25 0.233 +1.11
32.492 +0.10 0.253 +1.03
32.439 +0.12 0.209 +0.56
32.490 +0.05 0.170 +0.48
32.521 -0.07 0.145 +0.36
32.466 +0.04 0.114 +0.29
32.432 +0.10 0.168 +0.42
32.502 -0.01 0.088 +0.08
32.460 +0.06 0.064 +0.09
32.482 +0.03 0.031 -0.02
32.482 +0.11 0.108 +0.40
33.046 -0.47 0.151 +1.66
32.587 -0.04 0.108 -0.67
32.587 -0.11 0.121 +1.18
32.028 +0.53 0.145 +2.09
32.515 0.00 0.176 +0.51
32.484 +0.02 0.200 +0.67
32.399 +0.13 0.176 +0.49
32.530 -0.05 0.102 +0.31
32.490 +0.01 0.070 +0.07
32.445 +0.07 0.088 +0.16
32.506 0.00 0.094 +0.14
32.476 +0.07 0.097 +0.09
32.497 +0.17 0.050 -0.01
32.677 -0.10 0.134 +0.47
32.584 -0.06 0.049 +0.04
32.564 -0.05 0.060 +0.02
32.513 -0.03 0.045 0.00
The relaxation didn't finish. Its last structure:
P1; a 8.843, b 10.110, c 22.632, α 90.1, β 90.1, γ 115.9
Sr 0.159 0.750 0.448
Sr 0.541 0.000 0.216
Sr 0.291 0.499 0.215
Sr 0.039 0.999 0.215
Sn 0.165 0.749 0.045
Sn 0.164 0.749 0.760
Sn 0.036 0.994 0.905
Sn 0.914 0.246 0.046
Sn 0.788 0.495 0.902
Sn 0.658 0.751 0.476
Sn 0.662 0.748 0.047
Sn 0.537 0.997 0.905
Sn 0.410 0.245 0.046
Sn 0.413 0.254 0.761
Sn 0.286 0.496 0.906
Sn 0.791 0.500 0.186
Te 0.049 0.002 0.757
Te 0.163 0.748 0.172
Te 0.032 0.999 0.489
Te 0.165 0.751 0.897
Te 0.908 0.745 0.331
Te 0.164 0.753 0.614
Te 0.540 0.001 0.039
Te 0.044 0.002 0.616
Te 0.290 0.000 0.334
Te 0.790 0.503 0.760
Te 0.914 0.251 0.174
Te 0.783 0.502 0.490
Te 0.915 0.252 0.899
Te 0.666 0.252 0.334
Te 0.914 0.254 0.612
Te 0.289 0.500 0.039
Te 0.790 0.498 0.616
Te 0.035 0.499 0.331
Te 0.529 0.003 0.757
Te 0.665 0.748 0.174
Te 0.537 0.999 0.490
Te 0.665 0.752 0.899
Te 0.417 0.748 0.334
Te 0.661 0.749 0.612
Te 0.038 0.998 0.039
Te 0.532 0.002 0.616
Te 0.788 0.997 0.337
Te 0.289 0.504 0.758
Te 0.418 0.251 0.173
Te 0.289 0.502 0.490
Te 0.415 0.253 0.897
Te 0.164 0.252 0.336
Te 0.411 0.248 0.613
Te 0.790 0.500 0.044
Te 0.284 0.502 0.617
Te 0.543 0.500 0.336
Pb 0.905 0.246 0.461
Pb 0.913 0.248 0.759
Pb 0.665 0.756 0.761
Pb 0.410 0.255 0.462
Sr has 8 or 9 Te at 3.30–3.76 Å; Sn has 5 or 6 Te at 2.87–3.38 Å; Pb has 6 or 9 Te at 3.12–3.74 Å; Te–Te contacts of 2.85–3.19 Å.
By those neighbours, the Sr polyhedra share corners, edges and faces with one another and form sheets; the Sn polyhedra share corners and edges with one another and form isolated groups and sheets; the Pb polyhedra share corners, edges and faces with one another and form sheets. All the bonds between cations and anions together form isolated groups and a three-dimensional network.

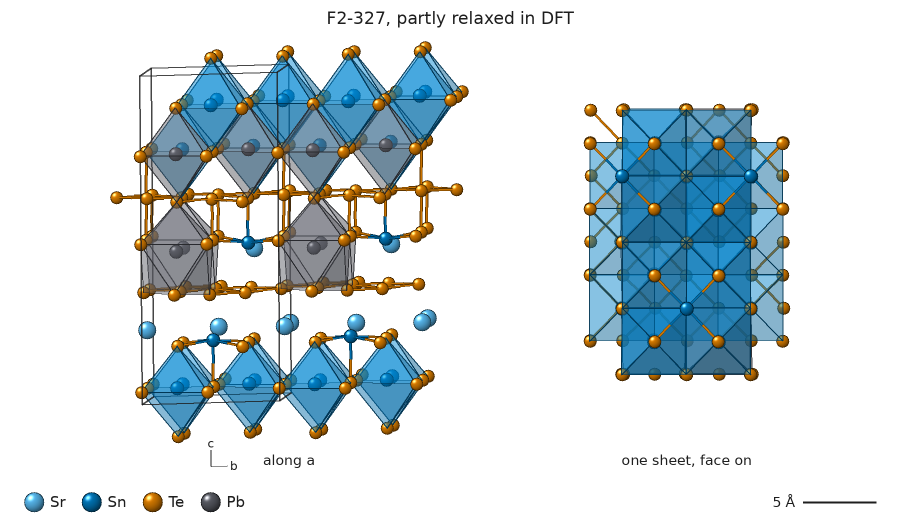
F2-327, partly relaxed in DFT, seen along a (left) and as one sheet, face on (right), with its conventional cell outlined. Polyhedra are drawn round Sn and Pb where four to nine neighbours enclose it, and the bonds of Sr are left out.

Volume 32.50 Å³/atom. Energy +10.7 meV/atom above DFT's lowest, where the learned potential had +7.2 above its own lowest of these.
On the final k-mesh, 3×3×1, the largest force is 0.048 eV/Å.
It is a metal, with 0.297 states per eV and atom at the Fermi level, whose weight in the atoms' spheres is 70% Te p, 11% Sn s, 7% Te s and 6% Sn p.
The relaxation and the bands in r²SCAN+rVV10 took 1812 s on 60 CPU cores (Intel(R) Xeon(R) Processor), not counting earlier runs of it.
The density of states per eV and atom, smeared by 0.1 eV, against the energy in eV from the Fermi level. An orbital's share counts only what lies in the atoms' spheres. Energies with no states are left out. Columns: total, Sr d, Sn s, Sn p, Te p, Te d, Pb s, Pb p.
-8.0: 0.12 0.00 0.01 0.00 0.01 0.00 0.05 0.00
-7.8: 0.04 0.00 0.01 0.00 0.00 0.00 0.00 0.00
-7.6: 0.19 0.00 0.06 0.00 0.02 0.00 0.00 0.00
-7.4: 0.30 0.00 0.09 0.00 0.02 0.00 0.00 0.00
-7.2: 0.32 0.00 0.10 0.00 0.02 0.00 0.00 0.00
-7.0: 0.36 0.00 0.11 0.00 0.03 0.00 0.00 0.00
-6.8: 0.34 0.00 0.10 0.00 0.02 0.00 0.01 0.00
-6.6: 0.20 0.00 0.06 0.00 0.01 0.00 0.00 0.00
-6.4: 0.15 0.00 0.04 0.00 0.01 0.00 0.00 0.00
-6.2: 0.07 0.00 0.02 0.00 0.01 0.00 0.00 0.00
-6.0: 0.01 0.00 0.00 0.00 0.00 0.00 0.00 0.00
-5.8: 0.11 0.00 0.02 0.00 0.02 0.00 0.00 0.00
-5.6: 0.14 0.00 0.01 0.00 0.04 0.00 0.00 0.00
-5.4: 0.14 0.00 0.00 0.00 0.05 0.00 0.00 0.00
-5.2: 0.19 0.00 0.00 0.00 0.07 0.00 0.00 0.00
-5.0: 0.21 0.00 0.01 0.00 0.07 0.00 0.00 0.00
-4.8: 0.41 0.00 0.00 0.01 0.14 0.00 0.00 0.00
-4.6: 0.38 0.00 0.00 0.01 0.14 0.00 0.00 0.00
-4.4: 0.63 0.00 0.00 0.02 0.23 0.00 0.00 0.01
-4.2: 0.44 0.00 0.00 0.02 0.15 0.00 0.00 0.00
-4.0: 0.45 0.00 0.00 0.02 0.15 0.00 0.00 0.01
-3.8: 0.49 0.00 0.00 0.04 0.15 0.00 0.00 0.01
-3.6: 0.54 0.00 0.00 0.04 0.17 0.00 0.00 0.01
-3.4: 0.69 0.00 0.00 0.05 0.23 0.00 0.00 0.01
-3.2: 0.79 0.00 0.01 0.04 0.27 0.00 0.00 0.01
-3.0: 0.89 0.00 0.01 0.05 0.30 0.00 0.00 0.02
-2.8: 0.79 0.00 0.00 0.05 0.27 0.00 0.00 0.01
-2.6: 0.78 0.00 0.01 0.05 0.26 0.00 0.00 0.01
-2.4: 0.82 0.00 0.01 0.05 0.29 0.00 0.00 0.01
-2.2: 0.66 0.00 0.01 0.04 0.23 0.00 0.00 0.01
-2.0: 0.75 0.01 0.01 0.04 0.28 0.00 0.01 0.01
-1.8: 0.85 0.01 0.01 0.03 0.33 0.00 0.01 0.01
-1.6: 0.86 0.01 0.01 0.03 0.35 0.00 0.01 0.01
-1.4: 0.96 0.01 0.01 0.02 0.40 0.01 0.01 0.01
-1.2: 0.72 0.01 0.01 0.02 0.30 0.00 0.01 0.00
-1.0: 0.59 0.01 0.02 0.01 0.24 0.00 0.01 0.00
-0.8: 0.62 0.01 0.03 0.02 0.24 0.01 0.01 0.01
-0.6: 0.56 0.00 0.03 0.02 0.22 0.01 0.01 0.00
-0.4: 0.54 0.00 0.03 0.02 0.21 0.01 0.00 0.00
-0.2: 0.40 0.00 0.02 0.01 0.15 0.01 0.00 0.00
0.0: 0.30 0.00 0.02 0.01 0.11 0.00 0.00 0.00
0.2: 0.19 0.00 0.01 0.01 0.08 0.00 0.00 0.00
0.4: 0.12 0.00 0.00 0.00 0.05 0.00 0.00 0.00
0.6: 0.02 0.00 0.00 0.00 0.01 0.00 0.00 0.00
0.8: 0.02 0.00 0.00 0.00 0.01 0.00 0.00 0.00
1.0: 0.23 0.00 0.00 0.02 0.08 0.01 0.00 0.01
1.2: 0.63 0.00 0.00 0.09 0.18 0.02 0.00 0.01
1.4: 0.67 0.00 0.00 0.10 0.17 0.02 0.00 0.02
1.6: 0.61 0.00 0.00 0.10 0.15 0.02 0.00 0.03
1.8: 0.62 0.00 0.01 0.10 0.13 0.02 0.00 0.04
2.0: 0.67 0.01 0.01 0.09 0.15 0.02 0.00 0.06
2.2: 0.58 0.01 0.01 0.09 0.12 0.01 0.00 0.04
2.4: 0.45 0.01 0.00 0.07 0.10 0.01 0.00 0.03
2.6: 0.43 0.01 0.00 0.07 0.10 0.01 0.00 0.03
2.8: 0.55 0.02 0.00 0.09 0.10 0.02 0.00 0.04
3.0: 0.69 0.02 0.00 0.10 0.14 0.02 0.00 0.04
3.2: 0.79 0.03 0.01 0.13 0.17 0.03 0.00 0.03
3.4: 0.76 0.03 0.01 0.12 0.15 0.03 0.00 0.02
3.6: 0.65 0.02 0.00 0.09 0.12 0.03 0.00 0.03
3.8: 0.47 0.02 0.00 0.07 0.07 0.02 0.00 0.02
4.0: 0.57 0.04 0.00 0.07 0.08 0.03 0.00 0.02
4.2: 0.92 0.08 0.00 0.11 0.12 0.05 0.00 0.03
4.4: 0.84 0.11 0.00 0.07 0.10 0.05 0.00 0.02

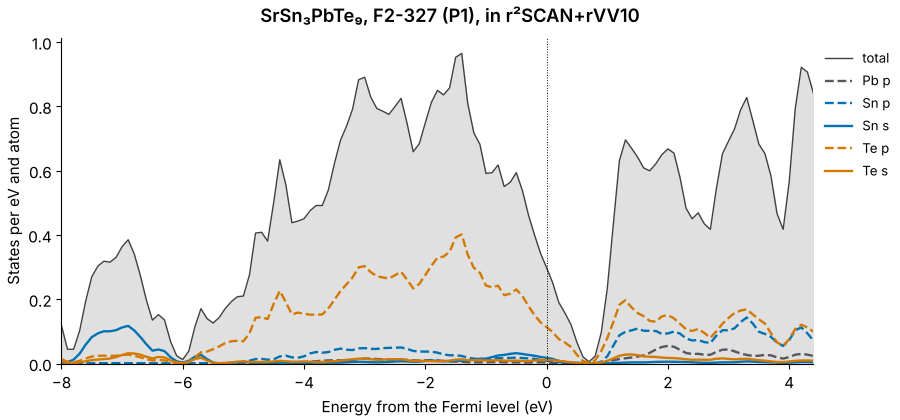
Density of states of F2-327, smeared by 0.1 eV. It is a metal. No bands along a path were calculated for this cell of 56 atoms.
